# Adsorption of small molecules: ThMn3Re2, polymorph F1

ThMn3Re2 is treated as an alloy, with no charges.

## Set-up

The slabs are cut from polymorph F1, in its state F1-1, as DFT relaxed it. Its indices are those of the surface energies.

The adsorption energy is E = E_both − E_slab − E_molecule, which is negative where the molecule binds. It bears on how the crystal takes to air, and on its use as a sensor or a catalyst.

The face is (100), on its best cut. It is in a slab of 72 atoms whose surface cell is 9.38 by 8.21 Å at 90.0°, with one molecule in it. The sites are searched in PET-MAD, an open machine-learned potential trained on r²SCAN, with the D3 dispersion correction added. D3 alone treats Mn as Cu and Re as Au. In each try the molecule is turned at random, lowered at a random place until it touches, and relaxed together with 4 of the slab's atoms. Those over 4 Å under the top are held. So are the magnetic atoms and their nearest neighbours, out to 1.15 times each one's shortest distance, where PET-OMat had relaxed them, since PET-MAD has no spin. Any binding to them is therefore unsure, in either direction. Water is also started split, as OH and H. A molecule counts as split if its own bonds have changed. After each try the molecule is taken away and the face relaxed again. If that lies over 0.05 eV under the clean face, the molecule has also set off a change of the face, and E_slab is the changed face's energy. A try doesn't count if it gains over 6 eV, if it only swaps an H with the slab, or if the molecule or a piece of it ends over 4.5 Å from the slab.

## The search

PET-MAD returned −745.7684 eV for the clean slab, and the following for the molecules alone.

| Molecule | Energy (eV) | Bonds (Å) |
| --- | --- | --- |
| H₂O | −15.3019 | O–H 0.96, O–H 0.96 |
| CO₂ | −24.7570 | C–O 1.16, C–O 1.16 |
| CO | −16.0395 | O–C 1.13 |
| NH₃ | −20.7768 | N–H 1.01, N–H 1.01, N–H 1.01 |

### H₂O

The contacts are the shortest distance from each of the molecule's elements to the slab, and name the molecule's atom first. The height is its mean above the face's outermost atom.

| Started | Ended | Energy (eV) | E_slab (eV) | Adsorption energy (eV) | Its bonds (Å) | Closest contacts (Å) | Height (Å) | Face's largest move (Å) | Counts |
| --- | --- | --- | --- | --- | --- | --- | --- | --- | --- |
| split | split | −764.0212 | −745.7684 | −2.951 | O–H 0.96 | H–Re 1.81, O–Th 2.35 | 1.30 | 0.19 | yes |
| split | split | −764.0134 | −745.7684 | −2.943 | O–H 0.96 | H–Re 1.80, O–Th 2.35 | 1.32 | 0.18 | yes |
| split | split | −763.9987 | −745.7684 | −2.928 | O–H 0.97 | H–Re 1.81, O–Th 2.35 | 1.23 | 0.16 | yes |
| split | split | −763.9558 | −745.7684 | −2.885 | O–H 0.96 | H–Re 1.81, O–Th 2.34 | 1.37 | 0.16 | yes |
| split | split | −763.8329 | −745.7684 | −2.763 | O–H 0.96 | O–Th 2.36, H–Th 2.41 | 1.42 | 0.28 | yes |
| split | split | −763.7822 | −745.7684 | −2.712 | O–H 0.96 | H–Re 1.78, O–Th 2.39 | 1.31 | 0.18 | yes, though still falling |
| split | split | −763.7790 | −745.7684 | −2.709 | O–H 0.97 | H–Th 2.29, O–Th 2.32 | 1.43 | 0.16 | yes |
| split | split | −763.7384 | −745.7684 | −2.668 | O–H 0.97 | H–Mn 1.65, O–Th 2.30 | 0.32 | 2.02 | yes |
| split | split | −763.6672 | −745.7684 | −2.597 | O–H 0.96 | H–Re 1.76, O–Re 2.30 | 0.95 | 1.18 | yes |
| split | split | −763.6290 | −745.7684 | −2.559 | O–H 0.96 | H–Re 1.72, O–Re 2.30 | 0.98 | 0.54 | yes |
| split | split | −763.5583 | −745.7684 | −2.488 | O–H 0.97 | O–Th 2.30, H–Th 2.36 | 0.90 | 2.04 | yes |
| split | split | −763.2914 | −745.7684 | −2.221 | O–H 0.97 | H–Re 1.79, O–Re 2.20 | 0.87 | 0.74 | yes |
| split | split | −763.2306 | −745.7684 | −2.160 | O–H 0.97 | H–Re 1.80, O–Re 2.32 | 0.85 | 0.25 | yes |
| whole | whole | −761.9415 | −745.7684 | −0.871 | O–H 0.98, O–H 1.12 | H–Re 2.27, O–Th 2.76 | 1.70 | 0.14 | yes, though still falling |
| whole | whole | −761.9250 | −745.7684 | −0.855 | O–H 0.97, O–H 1.02 | H–Re 2.70, O–Th 2.72 | 1.87 | 0.15 | yes, though still falling |
| whole | whole | −761.9199 | −745.7684 | −0.850 | O–H 0.96, O–H 1.02 | O–Th 2.66, H–Re 2.78 | 1.90 | 0.14 | yes, though still falling |
| split | split | −761.8629 | −745.7684 | −0.793 | O–H 0.96 | H–Re 2.10, O–Th 2.18 | 1.22 | 0.40 | yes, though still falling |
| whole | whole | −761.8170 | −745.7684 | −0.747 | O–H 0.97, O–H 0.97 | O–Th 2.67, H–Re 2.98 | 2.44 | 0.16 | yes |
| whole | whole | −761.8163 | −745.7684 | −0.746 | O–H 0.97, O–H 0.97 | O–Th 2.67, H–Th 2.99 | 2.47 | 0.16 | yes |
| whole | whole | −761.7975 | −745.7684 | −0.727 | O–H 0.97, O–H 0.97 | O–Th 2.67, H–Th 3.00 | 2.54 | 0.16 | yes |
| whole | whole | −761.7673 | −745.7684 | −0.697 | O–H 0.97, O–H 0.97 | O–Th 2.78, H–Th 3.24 | 2.15 | 0.12 | yes |
| whole | whole | −761.7657 | −745.7684 | −0.695 | O–H 0.97, O–H 0.97 | O–Th 2.81, H–Th 3.22 | 2.17 | 0.12 | yes |
| whole | whole | −761.6603 | −745.7684 | −0.590 | O–H 0.97, O–H 0.97 | O–Th 2.73, H–Th 3.04 | 2.02 | 0.13 | yes |
| whole | whole | −761.6358 | −745.7684 | −0.565 | O–H 0.96, O–H 0.98 | O–Th 2.75, H–Th 3.01 | 2.20 | 0.12 | yes |
| whole | whole | −761.6216 | −745.7684 | −0.551 | O–H 0.96, O–H 0.98 | O–Th 2.99, H–Th 3.19 | 1.99 | 0.09 | yes |
| whole | whole | −761.6167 | −745.7684 | −0.546 | O–H 0.96, O–H 0.97 | O–Th 2.73, H–Th 3.05 | 2.32 | 0.10 | yes |
| whole | whole | −761.5788 | −745.7684 | −0.508 | O–H 0.97, O–H 0.97 | O–Th 2.74, H–Re 2.96 | 2.34 | 0.18 | yes |
| whole | whole | −761.5401 | −745.7684 | −0.470 | O–H 0.96, O–H 0.96 | O–Th 2.90, H–Th 3.33 | 2.61 | 0.11 | yes, though still falling |

### CO₂

| Started | Ended | Energy (eV) | E_slab (eV) | Adsorption energy (eV) | Its bonds (Å) | Closest contacts (Å) | Height (Å) | Face's largest move (Å) | Counts |
| --- | --- | --- | --- | --- | --- | --- | --- | --- | --- |
| whole | whole | −774.0302 | −745.7684 | −3.505 | C–O 1.33, C–O 1.33 | C–Re 2.08, O–Th 2.48 | 0.55 | 1.67 | yes, though still falling |
| whole | whole | −771.0295 | −745.7684 | −0.504 | C–O 1.15, C–O 1.17 | O–Th 2.97, C–Th 3.80 | 3.49 | 0.10 | yes |
| whole | whole | −771.0201 | −745.7684 | −0.495 | C–O 1.16, C–O 1.17 | O–Th 2.97, C–Re 3.67 | 3.17 | 0.10 | yes |
| whole | whole | −771.0100 | −745.7684 | −0.485 | C–O 1.16, C–O 1.17 | O–Th 3.30, C–Re 3.88 | 3.17 | 0.11 | yes |
| whole | whole | −770.9639 | −745.7684 | −0.438 | C–O 1.16, C–O 1.17 | O–Th 3.09, C–Th 3.76 | 3.19 | 0.13 | yes, though still falling |
| whole | whole | −770.9517 | −745.7684 | −0.426 | C–O 1.16, C–O 1.17 | O–Th 3.17, C–Th 3.75 | 3.12 | 0.11 | yes |
| whole | whole | −770.9421 | −745.7684 | −0.417 | C–O 1.16, C–O 1.17 | O–Th 2.98, C–Th 3.72 | 3.16 | 0.12 | yes |
| whole | whole | −770.9285 | −745.7684 | −0.403 | C–O 1.16, C–O 1.16 | C–Re 4.06, O–Re 4.08 | 3.91 | 0.06 | yes |
| whole | whole | −770.9250 | −745.7684 | −0.400 | C–O 1.16, C–O 1.16 | O–Re 4.09, C–Re 4.13 | 4.06 | 0.09 | yes |
| whole | whole | −770.9165 | −745.7684 | −0.391 | C–O 1.16, C–O 1.17 | O–Th 3.58, C–Re 3.82 | 3.23 | 0.13 | yes |
| whole | whole | −770.9159 | −745.7684 | −0.390 | C–O 1.16, C–O 1.17 | O–Th 3.07, C–Th 3.79 | 3.27 | 0.12 | yes |
| whole | whole | −770.9127 | −745.7684 | −0.387 | C–O 1.16, C–O 1.17 | O–Th 3.46, C–Re 3.83 | 3.16 | 0.13 | yes |
| whole | whole | −770.8831 | −745.7684 | −0.358 | C–O 1.16, C–O 1.17 | O–Th 3.57, C–Th 4.21 | 3.68 | 0.05 | yes |
| whole | whole | −770.8410 | −745.7684 | −0.316 | C–O 1.16, C–O 1.17 | O–Th 3.25, C–Th 4.02 | 3.56 | 0.09 | yes |

### CO

| Started | Ended | Energy (eV) | E_slab (eV) | Adsorption energy (eV) | Its bonds (Å) | Closest contacts (Å) | Height (Å) | Face's largest move (Å) | Counts |
| --- | --- | --- | --- | --- | --- | --- | --- | --- | --- |
| whole | whole | −764.8623 | −745.7684 | −3.054 | O–C 1.27 | C–Re 1.85, O–Th 2.50 | 1.00 | 0.33 | yes |
| whole | whole | −764.8623 | −745.7684 | −3.054 | O–C 1.27 | C–Re 1.85, O–Th 2.50 | 1.00 | 0.33 | yes |
| whole | whole | −764.8620 | −745.7684 | −3.054 | O–C 1.27 | C–Re 1.85, O–Th 2.50 | 1.00 | 0.33 | yes |
| whole | whole | −764.8320 | −745.7684 | −3.024 | O–C 1.23 | C–Re 1.85, O–Th 2.50 | 0.94 | 1.71 | yes |
| whole | whole | −764.8316 | −745.7684 | −3.024 | O–C 1.23 | C–Re 1.85, O–Th 2.49 | 0.94 | 1.71 | yes |
| whole | whole | −764.8299 | −745.7684 | −3.022 | O–C 1.23 | C–Re 1.85, O–Th 2.50 | 0.96 | 1.71 | yes |
| whole | whole | −764.8290 | −745.7684 | −3.021 | O–C 1.23 | C–Re 1.85, O–Th 2.51 | 0.87 | 1.72 | yes |
| whole | whole | −764.6853 | −745.7684 | −2.877 | O–C 1.44 | C–Mn 2.01, O–Th 2.38 | 0.06 | 0.23 | yes |
| whole | whole | −764.6619 | −745.7684 | −2.854 | O–C 1.54 | C–Mn 1.88, O–Th 2.16 | 0.12 | 0.21 | yes, though still falling |
| whole | whole | −764.6430 | −745.7684 | −2.835 | O–C 1.38 | C–Re 2.09, O–Th 2.33 | 0.77 | 0.56 | yes |
| whole | whole | −763.1259 | −745.7684 | −1.318 | O–C 1.24 | C–Th 2.42, O–Th 2.89 | 1.27 | 0.17 | yes, though still falling |
| whole | whole | −762.8558 | −745.7684 | −1.048 | O–C 1.19 | C–Th 2.57, O–Th 3.38 | 1.96 | 0.11 | yes, though still falling |
| whole | whole | −762.7764 | −745.7684 | −0.969 | O–C 1.22 | C–Th 2.48, O–Th 2.55 | 1.87 | 0.22 | yes, though still falling |
| whole | whole | −761.9670 | −745.7684 | −0.159 | O–C 1.13 | O–Th 5.95, C–Th 6.40 | 5.82 | 0.01 | no: it left the face |

### NH₃

| Started | Ended | Energy (eV) | E_slab (eV) | Adsorption energy (eV) | Its bonds (Å) | Closest contacts (Å) | Height (Å) | Face's largest move (Å) | Counts |
| --- | --- | --- | --- | --- | --- | --- | --- | --- | --- |
| whole | whole | −767.3811 | −745.7684 | −0.836 | N–H 1.01, N–H 1.01, N–H 1.02 | N–Th 2.74, H–Th 3.08 | 2.84 | 0.17 | yes |
| whole | whole | −767.3705 | −745.7684 | −0.825 | N–H 1.01, N–H 1.02, N–H 1.02 | N–Th 2.75, H–Th 3.14 | 2.90 | 0.17 | yes |
| whole | whole | −767.3460 | −745.7684 | −0.801 | N–H 1.01, N–H 1.02, N–H 1.02 | N–Th 2.75, H–Th 3.17 | 2.84 | 0.16 | yes |
| whole | whole | −767.3422 | −745.7684 | −0.797 | N–H 1.01, N–H 1.01, N–H 1.01 | N–Th 2.75, H–Th 3.22 | 2.58 | 0.13 | yes |
| whole | whole | −767.3371 | −745.7684 | −0.792 | N–H 1.01, N–H 1.02, N–H 1.02 | N–Th 2.76, H–Th 3.15 | 2.76 | 0.16 | yes |
| whole | whole | −767.3064 | −745.7684 | −0.761 | N–H 1.02, N–H 1.02, N–H 1.02 | N–Th 2.79, H–Th 3.30 | 2.37 | 0.12 | yes |
| whole | whole | −767.3062 | −745.7684 | −0.761 | N–H 1.02, N–H 1.02, N–H 1.02 | N–Th 2.79, H–Th 3.29 | 2.37 | 0.12 | yes |
| whole | whole | −767.2934 | −745.7684 | −0.748 | N–H 1.01, N–H 1.01, N–H 1.01 | N–Re 2.36, H–Re 2.86 | 2.63 | 0.23 | yes |
| whole | whole | −767.2894 | −745.7684 | −0.744 | N–H 1.01, N–H 1.01, N–H 1.01 | N–Re 2.35, H–Re 2.84 | 2.59 | 0.21 | yes |
| whole | whole | −767.2745 | −745.7684 | −0.729 | N–H 1.01, N–H 1.01, N–H 1.01 | N–Re 2.36, H–Re 2.85 | 2.54 | 0.24 | yes |
| whole | whole | −767.2194 | −745.7684 | −0.674 | N–H 1.01, N–H 1.02, N–H 1.02 | N–Th 2.79, H–Th 3.22 | 2.46 | 0.12 | yes |
| whole | whole | −767.1940 | −745.7684 | −0.649 | N–H 1.01, N–H 1.01, N–H 1.02 | N–Th 2.77, H–Th 3.19 | 2.69 | 0.10 | yes |
| whole | whole | −767.1916 | −745.7684 | −0.646 | N–H 1.01, N–H 1.01, N–H 1.02 | N–Th 2.80, H–Th 3.16 | 2.43 | 0.11 | yes |
| whole | whole | −766.8352 | −745.7684 | −0.290 | N–H 1.01, N–H 1.02, N–H 1.02 | H–Re 2.61, N–Re 3.18 | 2.48 | 0.22 | yes |

For the most strongly bound try, CO₂, E = −774.0302 − (−745.7684) − (−24.7570) = −3.505 eV. The whole search took 8 minutes on a machine with 60 CPU cores.

## Result

| Molecule | PET-MAD (eV) | Closest contacts (Å) |
| --- | --- | --- |
| CO₂ | −3.50 or lower | C–Re 2.08, O–Th 2.48 |
| CO | −3.05 | C–Re 1.85, O–Th 2.50 |
| H₂O, split | −2.95 | H–Re 1.81, O–Th 2.35 |
| H₂O | −0.87 or lower | H–Re 2.27, O–Th 2.76 |
| NH₃ | −0.84 | N–Th 2.74, H–Th 3.08 |

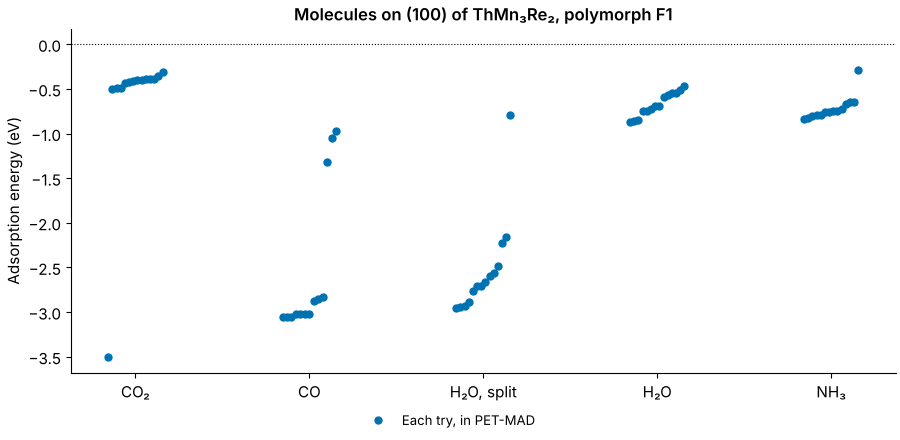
The adsorption energy at the end of each try that counts. Below zero the molecule is bound.

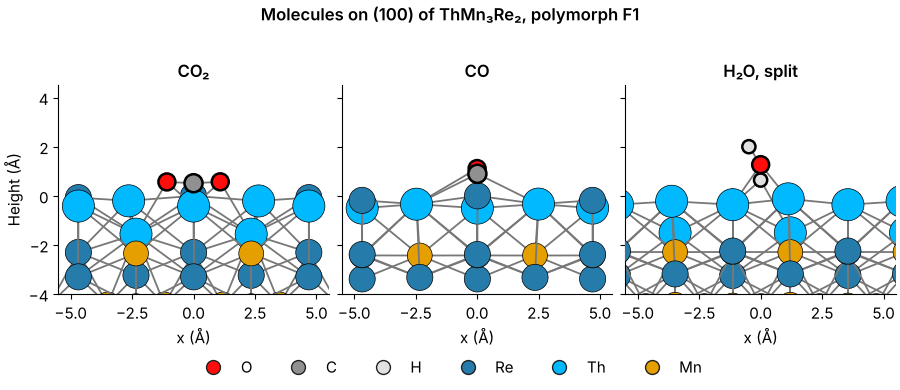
The geometries of the most strongly bound molecules in PET-MAD, seen along y, with a slice of the slab 7.2 Å deep. The molecule's atoms have heavy outlines and are drawn in front, and heights are from the face's outermost atom, which can lie outside the slice.

## Limits

These are static energies at 0 K for one molecule in each cell, with no zero-point energy or entropy. No barrier to splitting was calculated, and a search from random starts can miss the lowest site. Molecules with a spin, such as O₂, were left out, as PET-MAD has none. A try of CO that ended 6.0 Å from the slab still has −0.16 eV, so PET-MAD probably overbinds this molecule by about that much. The lowest try of CO₂ hadn't finished relaxing, so its energy is an upper bound in PET-MAD. The lowest try of H₂O hadn't finished relaxing, so its energy is an upper bound in PET-MAD. Under CO₂ an atom of the face moves 1.7 Å. Spin–orbit coupling is left out, though it is strong in Re and Th. No try has a value in DFT, so these have no error bar.
